# Thermoelectric transport: K4TaNbVSbO12, polymorph F2

The bands are VASP's, in r²SCAN, with a Hubbard U where the polymorph has one.

The nominal charges in K4TaNbVSbO12 are K +1, Ta +5, Nb +5, V +5, Sb +5 and O -2.

## Thermoelectric transport in K4TaNbVSbO12 (F2)

The values are those of one ordering, F2-1, which stands for 55% of the polymorph at 300 K. The other orderings are left out, and so is the scattering by disorder. The bands, and any rates of scattering, are those of the calculation of the carriers.

### From the bands alone

The Seebeck coefficient S is the mean entropy that a carrier takes with it, over its charge. It depends on how the time between collisions changes with energy, and not on its size, so with few carriers, all of one kind, the bands nearly settle it. Rigid bands are filled to each doping. Two simple models show how much it hangs on the scattering: one time for all carriers, and a rate in proportion to the density of states, as sound waves give. σ/τ is the conductivity for each second of that one time. A mean S is tr(σS)/tr σ, in which each direction counts by its conductivity, so off-diagonal terms can put it outside the three entries shown. The second model's rate can turn the sign of S, which is that model's doing and no prediction. Where heat excites about as many carriers as the doping gives, electrons and holes cancel in S, which then hangs on the gap and on the ratio of their times.

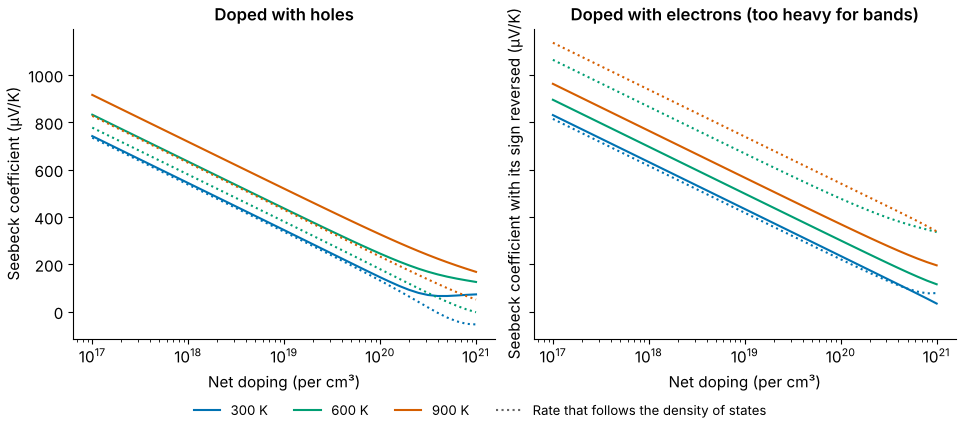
The Seebeck coefficient of K4TaNbVSbO12 (F2) from its bands alone, for grains side by side. Solid lines give every carrier the same time between collisions, and dotted ones a rate of scattering in proportion to the density of states. Where the carriers are too heavy for bands, the values are only formal.

With holes, BoltzTraP2's sums give the following, with S in μV/K:

| T (K) | Net doping per cm³ | Fermi level into the band (eV) | S xx | S yy | S zz | Mean S | Mean S in the second model | σ/τ (S/(m s)) |
| --- | --- | --- | --- | --- | --- | --- | --- | --- |
| 300 | 10¹⁷ | −0.172 | +742 | +743 | +1065 | +741 | +735 | 1.69×10¹⁵ |
| 300 | 3×10¹⁷ | −0.144 | +648 | +648 | +970 | +647 | +640 | 5.08×10¹⁵ |
| 300 | 10¹⁸ | −0.112 | +544 | +544 | +868 | +543 | +536 | 1.69×10¹⁶ |
| 300 | 3×10¹⁸ | −0.083 | +449 | +449 | +776 | +448 | +441 | 5.08×10¹⁶ |
| 300 | 10¹⁹ | −0.051 | +345 | +345 | +683 | +344 | +337 | 1.70×10¹⁷ |
| 300 | 3×10¹⁹ | −0.019 | +250 | +250 | +615 | +249 | +241 | 5.10×10¹⁷ |
| 300 | 10²⁰ | +0.026 | +145 | +146 | +552 | +145 | +131 | 1.70×10¹⁸ |
| 300 | 3×10²⁰ | +0.097 | +70 | +70 | +388 | +72 | +23 | 4.58×10¹⁸ |
| 300 | 10²¹ | +0.186 | +71 | +71 | +133 | +73 | −54 | 9.94×10¹⁸ |
| 600 | 10¹⁷ | −0.390 | +831 | +831 | +1062 | +832 | +777 | 1.40×10¹⁵ |
| 600 | 3×10¹⁷ | −0.333 | +737 | +737 | +968 | +737 | +683 | 4.21×10¹⁵ |
| 600 | 10¹⁸ | −0.270 | +633 | +633 | +864 | +634 | +579 | 1.40×10¹⁶ |
| 600 | 3×10¹⁸ | −0.213 | +538 | +538 | +769 | +539 | +484 | 4.20×10¹⁶ |
| 600 | 10¹⁹ | −0.150 | +435 | +435 | +664 | +436 | +380 | 1.40×10¹⁷ |
| 600 | 3×10¹⁹ | −0.091 | +342 | +342 | +566 | +343 | +285 | 4.15×10¹⁷ |
| 600 | 10²⁰ | −0.021 | +244 | +244 | +452 | +245 | +179 | 1.33×10¹⁸ |
| 600 | 3×10²⁰ | +0.053 | +169 | +169 | +331 | +171 | +83 | 3.58×10¹⁸ |
| 600 | 10²¹ | +0.151 | +125 | +125 | +190 | +125 | −3 | 9.02×10¹⁸ |
| 900 | 10¹⁷ | −0.646 | +914 | +915 | +1092 | +916 | +827 | 1.04×10¹⁵ |
| 900 | 3×10¹⁷ | −0.561 | +820 | +820 | +997 | +821 | +732 | 3.11×10¹⁵ |
| 900 | 10¹⁸ | −0.467 | +716 | +716 | +894 | +717 | +628 | 1.04×10¹⁶ |
| 900 | 3×10¹⁸ | −0.382 | +622 | +622 | +799 | +623 | +534 | 3.10×10¹⁶ |
| 900 | 10¹⁹ | −0.288 | +518 | +518 | +695 | +519 | +430 | 1.03×10¹⁷ |
| 900 | 3×10¹⁹ | −0.202 | +425 | +425 | +599 | +426 | +336 | 3.07×10¹⁷ |
| 900 | 10²⁰ | −0.105 | +325 | +325 | +493 | +326 | +232 | 9.98×10¹⁷ |
| 900 | 3×10²⁰ | −0.011 | +242 | +242 | +394 | +243 | +140 | 2.80×10¹⁸ |
| 900 | 10²¹ | +0.106 | +168 | +168 | +287 | +168 | +51 | 7.84×10¹⁸ |

With four different tenths of the k-points left out of the fit, the mean S at 300 K and 10¹⁹ holes per cm³ is +344.1, +342.1, +341.6 and +343.5.

With electrons, which are too heavy for band transport, so that these are formal values, BoltzTraP2's sums give the following, with S in μV/K:

| T (K) | Net doping per cm³ | Fermi level into the band (eV) | S xx | S yy | S zz | Mean S | Mean S in the second model | σ/τ (S/(m s)) |
| --- | --- | --- | --- | --- | --- | --- | --- | --- |
| 300 | 10¹⁷ | −0.207 | −831 | −829 | −839 | −830 | −814 | 2.93×10¹⁴ |
| 300 | 3×10¹⁷ | −0.179 | −736 | −735 | −745 | −736 | −720 | 8.79×10¹⁴ |
| 300 | 10¹⁸ | −0.148 | −633 | −631 | −641 | −632 | −616 | 2.93×10¹⁵ |
| 300 | 3×10¹⁸ | −0.119 | −538 | −536 | −546 | −537 | −521 | 8.78×10¹⁵ |
| 300 | 10¹⁹ | −0.088 | −434 | −433 | −443 | −433 | −417 | 2.91×10¹⁶ |
| 300 | 3×10¹⁹ | −0.059 | −340 | −338 | −349 | −339 | −323 | 8.63×10¹⁶ |
| 300 | 10²⁰ | −0.025 | −236 | −234 | −249 | −235 | −221 | 2.75×10¹⁷ |
| 300 | 3×10²⁰ | +0.010 | −141 | −139 | −164 | −140 | −132 | 7.27×10¹⁷ |
| 300 | 10²¹ | +0.061 | −34 | −33 | −83 | −34 | −78 | 1.49×10¹⁸ |
| 600 | 10¹⁷ | −0.464 | −895 | −897 | −894 | −895 | −1064 | 1.54×10¹⁴ |
| 600 | 3×10¹⁷ | −0.408 | −800 | −802 | −799 | −800 | −969 | 4.61×10¹⁴ |
| 600 | 10¹⁸ | −0.345 | −697 | −698 | −695 | −697 | −866 | 1.53×10¹⁵ |
| 600 | 3×10¹⁸ | −0.288 | −602 | −603 | −601 | −602 | −771 | 4.60×10¹⁵ |
| 600 | 10¹⁹ | −0.226 | −498 | −500 | −497 | −498 | −668 | 1.53×10¹⁶ |
| 600 | 3×10¹⁹ | −0.169 | −404 | −405 | −402 | −404 | −575 | 4.55×10¹⁶ |
| 600 | 10²⁰ | −0.105 | −300 | −302 | −298 | −300 | −477 | 1.47×10¹⁷ |
| 600 | 3×10²⁰ | −0.043 | −207 | −209 | −202 | −207 | −399 | 4.04×10¹⁷ |
| 600 | 10²¹ | +0.037 | −114 | −119 | −89 | −115 | −336 | 1.01×10¹⁸ |
| 900 | 10¹⁷ | −0.732 | −961 | −966 | −905 | −962 | −1136 | 1.21×10¹⁴ |
| 900 | 3×10¹⁷ | −0.647 | −867 | −872 | −810 | −868 | −1041 | 3.62×10¹⁴ |
| 900 | 10¹⁸ | −0.554 | −763 | −768 | −707 | −764 | −938 | 1.21×10¹⁵ |
| 900 | 3×10¹⁸ | −0.468 | −668 | −673 | −612 | −669 | −843 | 3.62×10¹⁵ |
| 900 | 10¹⁹ | −0.375 | −565 | −570 | −508 | −566 | −739 | 1.20×10¹⁶ |
| 900 | 3×10¹⁹ | −0.289 | −470 | −476 | −413 | −472 | −645 | 3.60×10¹⁶ |
| 900 | 10²⁰ | −0.194 | −368 | −373 | −308 | −369 | −541 | 1.18×10¹⁷ |
| 900 | 3×10²⁰ | −0.103 | −278 | −284 | −210 | −279 | −447 | 3.39×10¹⁷ |
| 900 | 10²¹ | +0.011 | −193 | −200 | −92 | −195 | −339 | 1.00×10¹⁸ |

With four different tenths of the k-points left out of the fit, the mean S at 300 K and 10¹⁹ electrons per cm³ is −433.5, −433.7, −433.5 and −433.5.

### Limits

The error bar on a Seebeck coefficient from the bands alone is its largest change when a tenth of the k-points is left out of the fit. That covers the sampling alone, and not the functional or the model. Along [0 0 1] the holes' mass is over 3, so their motion that way would be by hopping, and band transport's values along it aren't to be believed. No power factor is given for holes. It would need the static permittivity and the elastic constants of this cell from DFT. No power factor is given for electrons. The electrons' conductivity mass is over 3 electron masses, so they would go only about an atomic spacing between collisions, and band transport doesn't describe them. The electrons are so heavy that they may hop, and the Seebeck coefficient of a band then doesn't apply. The bands are taken as rigid, and as they are at 0 K. Whether the crystal can be doped so far, or survives these temperatures, isn't decided here.
